# Phonon polaritons: K7Na7Tl7Ag7Hg8O18, polymorph F1

The nominal charges in K7Na7Tl7Ag7Hg8O18 are K +1, Na +1, Tl +1, Ag +1, Hg +1 and O -2.

The state of this polymorph that was run is F1-1.

The modes are from r²SCAN+rVV10, and the response to a field from r²SCAN, in our DFT code.

Light and a polar vibration of the same frequency mix into a phonon polariton. Its wave vector is k = 2πν√ε(ν), where ε(ν) is ε∞ plus each mode's S/(ν₀² − ν²). The strengths S follow from the Born charges and the modes, and are printed in the log of the infrared spectrum.

With ε∞ of 7.450, 7.698 and 7.496 along x, y and z, and without damping, these give the following. A dash marks a negative permittivity, at which no wave travels. Only the diagonal is used, which is approximate in a crystal of this low symmetry.

| cm⁻¹ | ε xx | ε yy | ε zz | k/2π along x, y, z's fields (cm⁻¹) |
| --- | --- | --- | --- | --- |
| 10.4 | 16.91 | 15.82 | 15.69 | 43 41 41 |
| 20.4 | 19.11 | 16.53 | 19.66 | 89 83 90 |
| 30.4 | 26.01 | 20.53 | 17.10 | 155 138 126 |
| 40.4 | 3.75 | 22.67 | 15.36 | 78 192 158 |
| 50.4 | 9.85 | 12.84 | 8.78 | 158 181 149 |
| 60.4 | 26.19 | 17.53 | 31.81 | 309 253 341 |
| 70.4 | 13.52 | 17.21 | 10.35 | 259 292 226 |
| 80.4 | 8.54 | 3.71 | 5.81 | 235 155 194 |
| 90.4 | 14.49 | 12.37 | 10.25 | 344 318 289 |
| 100.4 | 13.82 | 15.08 | 13.16 | 373 390 364 |
| 110.4 | 31.76 | 5.39 | 11.54 | 622 256 375 |
| 120.4 | 13.61 | 12.03 | 13.25 | 444 418 438 |
| 130.4 | 19.30 | 15.70 | 14.39 | 573 517 495 |
| 140.4 | -4.62 | -12.37 | 8.17 | – – 401 |
| 150.4 | 14.78 | 16.99 | 15.55 | 578 620 593 |
| 160.4 | 9.50 | 0.63 | 16.51 | 494 127 652 |
| 170.4 | 14.82 | 10.08 | 5.27 | 656 541 391 |
| 180.4 | 41.21 | 11.50 | 41.56 | 1158 612 1163 |
| 190.4 | 13.75 | 9.31 | 10.67 | 706 581 622 |
| 200.4 | 16.57 | 12.25 | 18.59 | 816 702 864 |
| 210.4 | 16.51 | 20.74 | 9.63 | 855 958 653 |
| 220.4 | 16.53 | 9.66 | 16.46 | 896 685 894 |
| 230.4 | -10.32 | 15.67 | -54.07 | – 912 – |
| 240.4 | 15.98 | 7.06 | 8.12 | 961 639 685 |
| 250.4 | -10.73 | 3.08 | 12.21 | – 439 875 |
| 260.4 | 17.50 | 18.86 | 17.18 | 1089 1131 1079 |
| 270.4 | 18.59 | 15.95 | 19.93 | 1166 1080 1207 |
| 280.4 | 4.73 | 24.96 | 37.59 | 610 1401 1719 |
| 290.4 | 20.11 | 6.36 | -31.64 | 1302 732 – |
| 300.4 | -3.63 | 17.47 | -5.55 | – 1255 – |
| 310.4 | -36.58 | -5.58 | -0.76 | – – – |
| 320.4 | 1.69 | 5.28 | 5.37 | 417 736 742 |
| 330.4 | 238.59 | 36.24 | 111.52 | 5104 1989 3489 |
| 340.4 | -1.20 | 10.67 | 4.83 | – 1112 748 |
| 350.4 | 5.85 | 13.63 | 10.63 | 848 1294 1143 |
| 360.4 | -34.49 | 18.90 | -90.54 | – 1567 – |
| 370.4 | 11.12 | 8.42 | -4.79 | 1235 1075 – |
| 380.4 | 0.37 | 13.67 | 5.71 | 231 1406 909 |
| 390.4 | 11.31 | -14.55 | 2.20 | 1313 – 579 |
| 400.4 | -16.04 | 3.61 | -2.50 | – 761 – |
| 410.4 | -41.18 | -4.87 | -4.64 | – – – |
| 420.4 | -9.62 | -82.58 | 6.44 | – – 1067 |
| 430.4 | 0.04 | 11.83 | 5.41 | 83 1480 1001 |
| 440.4 | 4.39 | -16.65 | 6.80 | 923 – 1148 |
| 450.4 | -0.73 | -2.29 | 16.02 | – – 1803 |
| 460.4 | 2.06 | 1.18 | -0.14 | 660 501 – |
| 470.4 | 2.82 | 18.79 | 9.55 | 790 2039 1454 |
| 480.4 | 2.33 | -10.95 | -4.69 | 734 – – |
| 490.4 | 3.38 | 2.19 | 3.66 | 902 726 939 |
| 500.4 | 4.26 | 4.54 | 6.15 | 1033 1066 1241 |
| 510.4 | 4.20 | 16.43 | 15.98 | 1045 2069 2041 |
| 520.4 | 4.56 | 3.04 | 3.24 | 1111 908 937 |
| 530.4 | 4.88 | 4.58 | 4.31 | 1172 1135 1101 |
| 540.4 | 5.18 | 5.98 | 4.86 | 1230 1321 1192 |
| 550.4 | 5.58 | 11.78 | 5.47 | 1301 1889 1287 |
| 560.4 | 5.11 | 0.74 | 4.70 | 1266 482 1214 |
| 570.4 | 5.69 | 4.52 | 5.54 | 1361 1212 1343 |
| 580.4 | 6.07 | 6.68 | 6.25 | 1429 1501 1451 |
| 590.4 | -12.53 | -340.14 | -115.29 | – – – |
| 600.4 | 6.64 | 2.27 | 4.73 | 1547 904 1306 |
| 610.4 | 7.33 | 3.72 | 5.24 | 1652 1177 1398 |
| 620.4 | 11.23 | 4.66 | 5.52 | 2079 1339 1458 |
| 630.4 | 0.31 | 4.26 | 5.67 | 353 1300 1501 |
| 640.4 | 4.02 | 4.80 | 5.80 | 1284 1403 1543 |
| 650.4 | 4.83 | 5.07 | 5.91 | 1429 1464 1581 |
| 660.4 | 5.22 | 5.27 | 6.00 | 1508 1516 1618 |
| 670.4 | 5.45 | 5.43 | 6.08 | 1566 1562 1653 |
| 680.4 | 5.62 | 5.57 | 6.15 | 1614 1605 1687 |
| 690.4 | 5.76 | 5.69 | 6.21 | 1656 1646 1721 |
| 700.4 | 5.86 | 5.79 | 6.27 | 1696 1686 1754 |
| 710.4 | 5.95 | 5.89 | 6.32 | 1733 1724 1786 |
| 720.4 | 6.03 | 5.97 | 6.37 | 1769 1761 1818 |
| 730.4 | 6.10 | 6.05 | 6.41 | 1804 1797 1850 |
| 740.4 | 6.16 | 6.12 | 6.46 | 1838 1832 1881 |
| 750.4 | 6.22 | 6.19 | 6.49 | 1871 1867 1912 |
| 760.4 | 6.27 | 6.25 | 6.53 | 1904 1901 1943 |
| 770.4 | 6.32 | 6.31 | 6.56 | 1936 1934 1974 |
| 780.4 | 6.36 | 6.36 | 6.60 | 1968 1968 2004 |

Where some of the whole tensor's principal values are negative and others positive the crystal is hyperbolic, and guides light on cones. These are the ranges over which the number of negative values stays the same, leaving out those narrower than 3 cm⁻¹:

| From (cm⁻¹) | To (cm⁻¹) | Signs |
| --- | --- | --- |
| 230 | 237 | one principal value negative |
| 285 | 288 | one principal value negative |
| 289 | 294 | one principal value negative |
| 299 | 304 | one principal value negative |
| 322 | 325 | one principal value negative |
| 331 | 335 | one principal value negative |
| 360 | 365 | one principal value negative |
| 367 | 374 | one principal value negative |
| 377 | 381 | two negative |
| 387 | 395 | one principal value negative |
| 398 | 409 | one principal value negative |
| 410 | 420 | one principal value negative |
| 423 | 428 | two negative |
| 428 | 434 | one principal value negative |
| 436 | 446 | one principal value negative |
| 446 | 452 | two negative |
| 453 | 457 | two negative |
| 457 | 461 | one principal value negative |
| 466 | 470 | one principal value negative |
| 472 | 477 | one principal value negative |
| 480 | 489 | one principal value negative |
| 511 | 516 | one principal value negative |
| 557 | 561 | one principal value negative |
| 590 | 598 | one principal value negative |
| 625 | 631 | one principal value negative |

A flat face binds a surface polariton near where ε rises through −1, and a small sphere resonates where it rises through −2. Taking each axis as if it were isotropic, and leaving out crossings that lie within 1 cm⁻¹ of a mode with strength along that axis:

| Axis | ε = −1 (cm⁻¹) | ε = −2 (cm⁻¹) |
| --- | --- | --- |
| x | 225, 247, 280, 296, 301, 314, 320, 323, 332, 341, 361, 368, 375, 380, 402, 418, 422, 428, 450, 455, 468, 629 | 247, 280, 296, 301, 312, 314, 320, 323, 332, 340, 361, 368, 375, 380, 402, 418, 422, 427, 450, 455, 467, 629 |
| y | 287, 311, 336, 345, 369, 375, 378, 394, 399, 411, 426, 452, 456, 476, 483, 514, 555, 559, 595 | 287, 311, 336, 345, 369, 375, 394, 411, 426, 451, 455, 475, 482, 514, 554, 559, 594 |
| z | 167, 207, 235, 288, 293, 297, 301, 310, 315, 332, 336, 362, 372, 389, 401, 411, 425, 460, 474, 481, 514, 592 | 167, 207, 234, 287, 293, 297, 301, 315, 332, 336, 362, 372, 389, 401, 411, 425, 459, 473, 513, 592 |

With a break of under 0.5 cm⁻¹ taken as none, the widest band in which ε is under −1 is 408.8–418.4 cm⁻¹ along x, 435.6–451.6 cm⁻¹ along y and 453.3–459.6 cm⁻¹ along z. Such a band can end within 1 cm⁻¹ of a mode, and so at a crossing that the table leaves out.

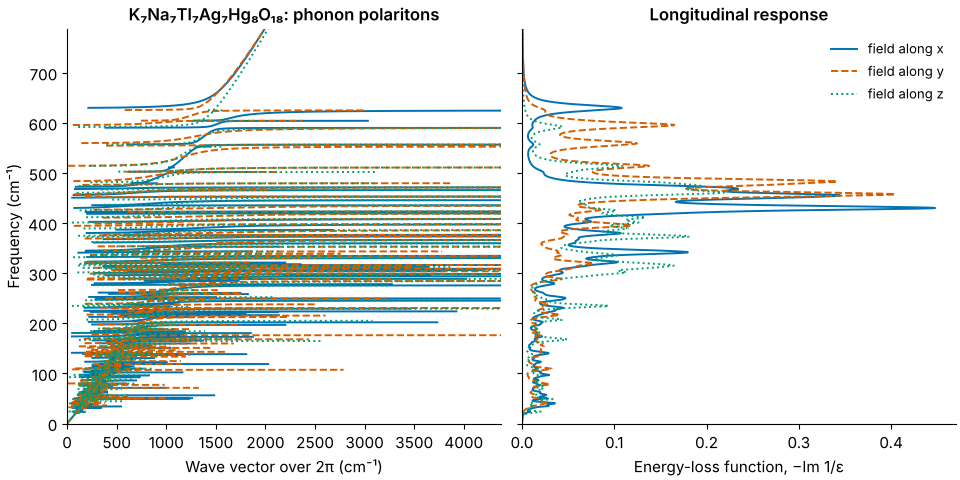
Left: the dispersion of light in polymorph F1 of K7Na7Tl7Ag7Hg8O18, without damping, for a field along each Cartesian axis. No wave travels where a curve is missing. Right: the energy-loss function with the assumed widths, which peaks at the longitudinal frequencies.

The widest ranges over which it is hyperbolic without a break, on a grid with steps of 0.13 cm⁻¹, are 398–434, 436–461 and 367–383 cm⁻¹.
